# The orderings of ThMn3Re2 on framework F2

ThMn3Re2 is treated as an alloy, with no charges. This lists ways in which its elements can be arranged on one framework, each relaxed, atoms and cell together. These energies come from the open learned potential PET-OMat (pet-omat-s v1.0.0), an open potential that learned PBE, not from DFT, and are for static structures at zero pressure.

Framework F2 was taken from state S12. In its cell of 36 atoms, Mn and Re share sites, which gives 86493225 arrangements. With the shared sites taken as alike it has space group C2/m, and 4 symmetry operations map the cell on itself. 329 distinct ones were relaxed. A lattice cluster expansion proposed most of them, by importance sampling, but every energy is the potential's own.

The mean cell, in Å and degrees: a 4.791, b 8.499, c 14.865, α 99.1, β 99.3, γ 90.0
Its other atoms, in fractional coordinates:
Th 0.457 0.320 0.914
Th 0.042 0.353 0.085
Th 0.958 0.648 0.916
Th 0.076 0.985 0.151
Th 0.545 0.681 0.088
Th 0.925 0.016 0.850
The shared sites:
1 0.389 0.500 0.778
2 0.610 0.501 0.223
3 0.358 0.155 0.716
4 0.264 0.091 0.529
5 0.422 0.122 0.354
6 0.683 0.387 0.372
7 0.747 0.233 0.496
8 0.931 0.122 0.354
9 0.605 0.212 0.213
10 0.889 0.343 0.778
11 0.069 0.371 0.630
12 0.821 0.119 0.642
13 0.526 0.118 0.051
14 0.561 0.371 0.631
15 0.234 0.405 0.468
16 0.144 0.362 0.287
17 0.474 0.878 0.948
18 0.856 0.638 0.714
19 0.765 0.595 0.531
20 0.930 0.629 0.370
21 0.182 0.882 0.358
22 0.253 0.767 0.502
23 0.437 0.629 0.370
24 0.113 0.658 0.223
25 0.394 0.790 0.788
26 0.577 0.877 0.645
27 0.313 0.613 0.626
28 0.070 0.877 0.645
29 0.735 0.908 0.470
30 0.642 0.844 0.285

Each line gives the elements on the shared sites in that order, the space group before relaxing if it isn't P1, the number of arrangements that symmetry makes the same as this one, the relaxed volume in Å³/atom, and the energy in meV per atom above the lowest state of ThMn3Re2 that the search found. These are the 100 lowest of the 329, in no order.

Mn Mn Re Re Re Mn Mn Mn Re Re Mn Mn Mn Mn Re Re Re Re Re Mn Mn Mn Mn Mn Re Mn Mn Mn Mn Re, ×4, 15.85, +42.1
Mn Re Re Re Mn Mn Mn Mn Re Re Mn Mn Mn Mn Re Re Mn Re Re Mn Mn Mn Mn Mn Re Mn Mn Mn Re Re, Cm, ×2, 15.65, +17.6
Mn Mn Re Re Mn Mn Mn Mn Re Re Mn Mn Mn Mn Re Re Mn Mn Re Mn Mn Re Mn Re Re Mn Mn Mn Re Re, Cm, ×2, 15.72, +35.0
Re Re Re Re Mn Mn Mn Mn Mn Re Mn Mn Re Mn Re Re Mn Re Re Mn Mn Mn Mn Mn Mn Mn Mn Mn Re Re, Cm, ×2, 15.64, +25.0
Mn Mn Re Re Mn Mn Mn Mn Re Re Mn Mn Mn Mn Re Re Mn Re Re Mn Mn Mn Mn Re Re Mn Re Mn Re Mn, Cm, ×2, 15.76, +42.9
Re Mn Re Re Mn Mn Mn Mn Re Re Mn Mn Re Mn Re Mn Mn Re Re Mn Mn Mn Mn Mn Re Mn Mn Mn Re Re, Cm, ×2, 15.75, +31.0
Mn Mn Re Re Mn Mn Mn Mn Re Re Mn Mn Mn Mn Re Re Re Re Re Mn Mn Mn Mn Mn Mn Re Mn Mn Re Re, ×4, 15.80, +30.9
Mn Mn Mn Re Mn Mn Mn Mn Re Re Mn Re Mn Mn Re Re Mn Re Re Mn Mn Mn Mn Re Re Mn Mn Mn Re Re, Cm, ×2, 15.75, +34.1
Mn Re Re Re Mn Mn Mn Mn Re Mn Mn Mn Re Mn Re Re Mn Re Re Mn Mn Re Mn Mn Re Mn Mn Mn Re Mn, Cm, ×2, 15.86, +41.7
Re Mn Re Re Mn Mn Mn Mn Mn Re Mn Mn Mn Mn Re Re Re Re Re Mn Mn Mn Mn Mn Mn Mn Mn Re Re Re, ×4, 15.84, +36.7
Mn Mn Re Re Mn Mn Mn Mn Mn Re Mn Mn Mn Mn Re Re Mn Re Re Mn Mn Mn Re Re Re Mn Mn Mn Re Re, ×4, 15.77, +40.1
Mn Mn Re Re Mn Mn Mn Mn Re Mn Mn Mn Mn Mn Re Re Re Re Re Mn Mn Re Mn Re Mn Mn Mn Mn Re Re, Cm, ×2, 15.79, +32.6
Mn Re Re Re Mn Mn Mn Mn Re Re Mn Mn Re Mn Re Re Mn Re Mn Mn Mn Mn Mn Re Mn Mn Mn Mn Re Re, Cm, ×2, 15.78, +34.9
Re Re Re Re Mn Mn Mn Mn Re Re Mn Mn Mn Mn Re Re Mn Re Re Mn Mn Mn Mn Mn Re Mn Mn Mn Mn Re, Cm, ×2, 15.71, +36.0
Re Mn Re Re Mn Mn Mn Mn Re Re Mn Mn Mn Mn Re Re Mn Mn Re Mn Mn Mn Mn Re Re Mn Mn Mn Re Re, Cm, ×2, 15.66, +24.9
Mn Mn Mn Re Mn Mn Mn Mn Re Re Mn Re Re Mn Re Re Mn Mn Re Mn Mn Mn Mn Re Re Mn Mn Mn Re Re, Cm, ×2, 15.85, +43.6
Mn Mn Re Re Mn Mn Mn Mn Re Mn Mn Mn Re Mn Mn Re Re Re Re Mn Mn Re Mn Mn Re Mn Mn Mn Re Re, Cm, ×2, 15.95, +45.1
Re Re Re Re Mn Mn Mn Mn Mn Mn Mn Mn Re Mn Re Re Mn Re Re Mn Mn Mn Mn Re Mn Mn Mn Mn Re Re, Cm, ×2, 15.69, +24.1
Mn Mn Re Mn Mn Mn Mn Mn Re Re Mn Mn Mn Mn Re Re Re Re Re Mn Mn Mn Mn Re Re Mn Mn Mn Re Re, Cm, ×2, 15.76, +28.3
Mn Mn Re Re Mn Mn Mn Mn Re Re Mn Mn Mn Re Re Re Mn Re Re Mn Mn Mn Mn Re Re Mn Mn Mn Re Mn, ×4, 15.75, +44.8
Re Re Re Re Mn Mn Re Mn Mn Mn Mn Mn Mn Mn Re Re Mn Re Re Mn Mn Mn Mn Mn Re Mn Mn Mn Re Re, Cm, ×2, 15.72, +35.8
Mn Mn Re Re Re Mn Mn Mn Mn Re Mn Mn Mn Mn Re Re Mn Re Re Mn Mn Mn Mn Re Re Mn Mn Mn Re Re, ×4, 15.76, +28.2
Mn Mn Re Re Mn Mn Mn Mn Re Re Mn Mn Mn Mn Re Re Mn Re Re Mn Re Mn Mn Re Re Mn Mn Mn Mn Re, Cm, ×2, 15.76, +42.4
Mn Re Re Re Mn Mn Mn Mn Re Re Mn Mn Re Mn Re Re Mn Mn Re Mn Mn Mn Mn Mn Re Mn Mn Mn Re Re, Cm, ×2, 15.73, +28.0
Mn Mn Re Mn Mn Mn Mn Re Re Re Mn Mn Mn Mn Re Re Mn Re Re Mn Mn Mn Mn Re Re Mn Mn Mn Re Re, ×4, 15.77, +39.9
Mn Mn Re Re Mn Mn Mn Mn Mn Mn Mn Mn Re Mn Re Re Re Re Re Mn Mn Mn Mn Re Re Mn Mn Mn Re Re, Cm, ×2, 15.81, +21.2
Mn Mn Re Re Mn Mn Mn Mn Mn Re Mn Mn Mn Mn Re Re Mn Re Re Mn Re Mn Mn Re Re Mn Mn Mn Re Re, Cm, ×2, 15.76, +33.7
Re Mn Re Re Mn Mn Re Mn Re Mn Mn Mn Mn Mn Re Re Mn Re Re Mn Mn Mn Mn Mn Re Mn Mn Mn Re Re, Cm, ×2, 15.73, +32.2
Re Mn Re Re Mn Mn Mn Mn Re Re Mn Mn Mn Mn Re Mn Mn Re Re Mn Mn Mn Mn Re Re Mn Mn Mn Re Re, Cm, ×2, 15.66, +26.9
Mn Mn Re Re Mn Mn Mn Mn Mn Re Mn Mn Mn Mn Re Re Re Re Re Mn Mn Mn Mn Re Re Mn Mn Mn Re Re, Cm, ×2, 15.72, +16.4
Re Mn Re Re Mn Mn Mn Mn Mn Mn Mn Mn Mn Mn Re Re Mn Re Re Mn Mn Mn Mn Re Re Re Mn Mn Re Re, ×4, 15.79, +34.7
Re Mn Re Re Mn Mn Mn Mn Re Mn Mn Mn Re Mn Re Re Mn Re Re Mn Mn Re Mn Re Mn Mn Mn Mn Mn Re, Cm, ×2, 15.79, +41.7
Mn Mn Re Re Mn Mn Mn Mn Mn Re Mn Mn Re Mn Re Re Mn Re Re Mn Mn Mn Re Mn Re Mn Mn Mn Re Re, ×4, 15.79, +40.9
Mn Re Re Re Mn Mn Mn Mn Re Re Mn Mn Mn Mn Re Re Re Re Re Mn Mn Mn Mn Mn Mn Mn Mn Mn Re Re, Cm, ×2, 15.72, +22.6
Mn Mn Re Re Mn Mn Mn Mn Mn Re Mn Mn Mn Re Re Re Mn Re Re Mn Mn Mn Mn Re Re Mn Mn Mn Re Re, ×4, 15.77, +40.5
Mn Mn Re Re Re Mn Mn Mn Re Re Mn Mn Mn Mn Re Re Mn Re Re Mn Mn Mn Mn Re Re Mn Mn Mn Re Mn, ×4, 15.72, +32.2
Re Mn Re Mn Mn Mn Mn Mn Mn Re Mn Mn Re Mn Re Re Re Re Re Mn Mn Mn Mn Mn Re Mn Mn Mn Re Re, Cm, ×2, 15.91, +38.8
Re Mn Re Re Mn Mn Mn Mn Re Mn Mn Mn Re Mn Re Re Mn Mn Re Mn Mn Mn Mn Re Re Mn Mn Mn Re Re, Cm, ×2, 15.73, +26.8
Mn Re Mn Re Mn Mn Mn Mn Mn Re Mn Mn Re Mn Re Re Mn Re Re Mn Mn Mn Mn Re Re Mn Mn Mn Re Re, Cm, ×2, 15.76, +28.3
Re Mn Re Re Mn Mn Mn Mn Re Re Mn Mn Mn Mn Re Re Mn Re Re Mn Mn Mn Mn Mn Re Mn Mn Mn Re Re, Cm, ×2, 15.67, +19.3
Re Mn Re Re Mn Mn Mn Mn Re Mn Mn Mn Mn Mn Re Re Re Re Re Mn Mn Mn Mn Mn Re Mn Mn Mn Re Re, Cm, ×2, 15.74, +19.8
Mn Mn Re Re Mn Mn Mn Mn Re Mn Mn Mn Mn Mn Re Re Mn Re Re Mn Mn Mn Mn Re Re Mn Mn Re Re Re, ×4, 15.73, +27.9
Re Mn Re Re Mn Mn Mn Mn Re Re Mn Mn Re Mn Re Mn Mn Re Re Mn Mn Mn Mn Re Mn Mn Mn Mn Re Re, Cm, ×2, 15.68, +25.3
Mn Mn Re Re Mn Mn Mn Mn Re Re Mn Mn Mn Mn Re Mn Mn Re Re Mn Mn Re Mn Re Re Mn Mn Mn Re Re, Cm, ×2, 15.72, +35.5
Mn Mn Re Re Mn Mn Mn Mn Mn Re Mn Mn Re Mn Re Re Re Re Re Mn Mn Mn Mn Re Mn Mn Mn Mn Re Re, C2/m, ×1, 15.78, +24.2
Mn Mn Re Re Mn Mn Mn Mn Re Mn Mn Mn Re Mn Re Re Mn Mn Re Mn Mn Mn Mn Re Re Mn Mn Re Re Re, ×4, 15.81, +36.1
Re Re Re Re Mn Mn Mn Mn Mn Mn Mn Mn Re Mn Re Re Re Mn Re Mn Mn Mn Mn Re Mn Mn Mn Mn Re Re, Cm, ×2, 15.75, +35.2
Mn Mn Re Re Mn Mn Mn Re Re Mn Mn Mn Re Mn Re Re Mn Re Re Mn Mn Mn Mn Mn Mn Re Mn Mn Re Re, ×4, 15.89, +43.1
Re Re Re Re Mn Mn Mn Mn Re Mn Mn Mn Re Mn Re Re Mn Re Re Mn Mn Mn Mn Mn Mn Mn Mn Mn Re Re, Cm, ×2, 15.67, +21.8
Mn Mn Re Re Mn Mn Mn Mn Re Re Mn Mn Mn Mn Re Re Re Mn Re Mn Mn Mn Mn Re Re Mn Mn Mn Re Re, Cm, ×2, 15.71, +23.5
Mn Mn Re Re Mn Mn Mn Mn Mn Re Mn Mn Re Mn Re Mn Mn Re Re Mn Mn Mn Mn Re Re Mn Mn Re Re Re, ×4, 15.81, +40.4
Mn Mn Re Re Mn Mn Mn Re Re Re Mn Mn Mn Mn Re Re Mn Mn Re Mn Mn Mn Mn Re Re Mn Mn Mn Re Re, ×4, 15.73, +36.1
Mn Re Re Re Re Mn Mn Mn Re Re Mn Mn Mn Mn Re Mn Mn Re Re Mn Mn Mn Mn Re Re Mn Mn Mn Re Mn, ×4, 15.78, +43.3
Mn Mn Re Re Mn Mn Re Mn Re Re Mn Mn Mn Mn Re Re Mn Re Re Mn Mn Mn Mn Re Mn Mn Mn Mn Re Re, Cm, ×2, 15.76, +28.6
Mn Mn Re Re Mn Mn Mn Mn Re Re Mn Mn Re Mn Re Re Mn Re Re Mn Mn Mn Mn Mn Re Mn Mn Mn Re Re, Cm, ×2, 15.71, +15.7
Mn Re Re Re Mn Mn Mn Mn Mn Re Mn Mn Mn Mn Re Re Re Re Re Mn Mn Mn Mn Mn Re Mn Mn Mn Re Re, Cm, ×2, 15.68, +17.0
Mn Mn Re Re Re Mn Mn Mn Mn Re Mn Mn Re Mn Re Mn Re Re Re Mn Mn Mn Mn Re Re Mn Mn Mn Re Mn, ×4, 15.92, +44.3
Re Mn Re Mn Mn Mn Mn Mn Re Re Mn Mn Mn Mn Re Re Mn Re Re Mn Mn Mn Mn Re Re Mn Mn Mn Re Re, Cm, ×2, 15.71, +31.9
Mn Mn Re Re Mn Mn Mn Mn Re Re Mn Mn Mn Mn Re Re Re Re Re Mn Mn Mn Mn Re Mn Mn Mn Mn Re Re, Cm, ×2, 15.71, +17.7
Re Mn Re Re Mn Mn Mn Mn Re Mn Mn Mn Re Mn Re Re Mn Re Re Mn Mn Mn Mn Re Re Mn Mn Mn Mn Re, Cm, ×2, 15.77, +33.2
Re Re Re Re Mn Mn Mn Mn Re Mn Mn Mn Mn Mn Re Re Mn Re Re Mn Mn Mn Mn Mn Re Mn Mn Mn Re Re, C2/m, ×1, 15.64, +21.5
Mn Re Re Re Mn Mn Mn Mn Re Mn Mn Mn Re Mn Re Re Mn Re Re Mn Mn Mn Mn Re Re Mn Mn Mn Re Mn, Cm, ×2, 15.79, +27.7
Re Mn Mn Re Mn Mn Mn Mn Re Re Mn Mn Mn Mn Re Re Re Re Re Mn Mn Mn Mn Re Mn Mn Mn Mn Re Re, Cm, ×2, 15.73, +26.8
Re Mn Re Re Mn Mn Mn Mn Mn Re Mn Mn Mn Mn Re Re Re Mn Re Mn Mn Mn Mn Re Re Mn Mn Mn Re Re, Cm, ×2, 15.74, +28.9
Mn Re Re Re Mn Mn Mn Mn Mn Re Mn Mn Re Mn Re Re Re Re Re Mn Mn Mn Mn Mn Mn Mn Mn Mn Re Re, Cm, ×2, 15.75, +24.8
Re Mn Re Mn Mn Mn Mn Mn Re Re Mn Mn Mn Mn Re Re Re Re Re Mn Mn Mn Mn Mn Re Mn Mn Mn Re Re, Cm, ×2, 15.81, +33.9
Mn Mn Re Re Mn Mn Mn Mn Re Re Mn Re Mn Mn Re Mn Mn Re Re Mn Mn Mn Mn Re Re Mn Mn Mn Re Re, Cm, ×2, 15.72, +40.7
Mn Mn Re Re Mn Mn Mn Mn Re Mn Mn Mn Re Mn Re Re Mn Re Re Mn Mn Mn Mn Re Re Mn Mn Mn Re Re, Cm, ×2, 15.72, +15.5
Mn Re Re Re Mn Mn Mn Mn Mn Mn Mn Mn Mn Mn Re Re Re Re Re Mn Mn Mn Mn Re Re Mn Mn Mn Re Re, Cm, ×2, 15.68, +19.3
Mn Re Re Re Mn Mn Mn Mn Mn Re Mn Mn Mn Mn Re Re Mn Re Re Mn Mn Mn Mn Re Re Mn Mn Mn Re Re, Cm, ×2, 15.66, +18.4
Mn Mn Re Re Mn Re Mn Mn Re Re Mn Mn Mn Mn Re Re Mn Mn Re Mn Mn Mn Mn Re Re Mn Mn Mn Re Re, Cm, ×2, 15.72, +44.6
Re Re Re Re Re Mn Mn Mn Mn Re Mn Mn Mn Mn Re Re Mn Re Re Mn Mn Mn Mn Mn Re Mn Mn Mn Re Mn, ×4, 15.76, +40.8
Mn Mn Re Re Re Mn Mn Mn Re Re Mn Mn Mn Mn Re Re Mn Re Mn Mn Mn Mn Mn Re Re Mn Mn Mn Re Re, ×4, 15.77, +40.8
Re Mn Re Re Mn Mn Mn Mn Mn Re Mn Mn Mn Mn Re Re Re Re Re Mn Mn Mn Mn Re Mn Mn Mn Mn Re Re, Cm, ×2, 15.72, +22.9
Mn Mn Re Re Mn Mn Mn Mn Re Re Mn Mn Mn Mn Re Re Mn Re Re Mn Mn Mn Mn Re Re Mn Mn Mn Re Re, C2/m, ×1, 15.64, +13.5
Mn Mn Re Re Mn Mn Mn Re Re Mn Mn Mn Mn Mn Re Re Mn Re Re Mn Mn Mn Mn Re Re Mn Mn Mn Re Re, ×4, 15.74, +28.6
Mn Re Re Re Mn Mn Mn Mn Mn Mn Mn Mn Re Mn Re Re Mn Re Re Mn Mn Mn Mn Re Re Mn Mn Mn Re Re, Cm, ×2, 15.72, +22.6
Mn Mn Re Re Mn Mn Mn Mn Mn Re Mn Mn Re Mn Re Re Mn Re Re Mn Mn Mn Mn Re Mn Re Mn Mn Re Re, ×4, 15.80, +32.6
Re Mn Re Re Mn Mn Mn Mn Mn Re Mn Mn Re Mn Re Re Mn Re Re Mn Mn Mn Mn Re Mn Mn Mn Mn Re Re, Cm, ×2, 15.71, +20.7
Mn Mn Re Re Mn Mn Mn Mn Mn Re Mn Mn Re Mn Re Re Re Re Re Mn Mn Mn Mn Re Re Mn Mn Mn Re Mn, Cm, ×2, 15.84, +27.0
Re Mn Re Re Mn Mn Mn Mn Mn Re Mn Mn Mn Mn Re Re Re Re Re Mn Mn Mn Mn Mn Re Mn Mn Mn Re Re, Cm, ×2, 15.75, +21.7
Re Mn Re Re Mn Mn Mn Mn Re Re Mn Mn Mn Mn Re Re Mn Mn Re Mn Mn Mn Mn Re Mn Re Mn Mn Re Re, ×4, 15.74, +36.2
Mn Re Re Re Mn Mn Mn Mn Re Re Mn Mn Mn Mn Re Re Mn Re Re Mn Mn Mn Mn Re Re Mn Mn Mn Re Mn, Cm, ×2, 15.70, +25.0
Mn Mn Mn Re Mn Mn Mn Mn Re Re Mn Mn Re Mn Re Re Mn Re Re Mn Mn Mn Mn Re Mn Re Mn Mn Re Re, ×4, 15.81, +33.7
Mn Mn Re Re Mn Mn Mn Mn Re Mn Mn Mn Mn Re Re Re Mn Re Re Mn Mn Mn Mn Re Re Mn Mn Mn Re Re, ×4, 15.73, +36.0
Re Mn Mn Re Mn Mn Mn Mn Re Re Mn Mn Re Mn Re Re Mn Re Re Mn Mn Mn Mn Re Mn Mn Mn Mn Re Re, Cm, ×2, 15.73, +24.6
Re Re Mn Re Mn Mn Mn Re Mn Re Mn Mn Mn Mn Re Re Re Re Re Mn Mn Mn Mn Mn Mn Mn Mn Mn Re Re, ×4, 15.80, +44.4
Mn Mn Re Re Mn Mn Mn Mn Re Re Mn Re Mn Mn Re Re Re Re Re Mn Mn Mn Mn Mn Mn Mn Mn Mn Re Re, Cm, ×2, 15.80, +36.6
Mn Mn Re Re Mn Mn Mn Mn Re Mn Mn Mn Mn Mn Re Re Mn Re Re Mn Mn Mn Mn Re Re Mn Re Mn Re Re, Cm, ×2, 15.73, +36.6
Mn Mn Re Re Mn Mn Re Mn Re Re Mn Mn Mn Mn Re Re Mn Re Re Mn Mn Mn Mn Mn Re Mn Mn Mn Re Re, Cm, ×2, 15.72, +27.7
Mn Mn Re Re Mn Mn Mn Mn Re Re Mn Mn Mn Mn Re Re Mn Re Re Mn Re Mn Mn Re Mn Mn Mn Mn Re Re, Cm, ×2, 15.77, +33.9
Mn Mn Re Re Mn Mn Mn Mn Re Re Mn Mn Mn Mn Re Mn Re Re Re Mn Mn Mn Mn Re Re Mn Mn Mn Re Re, Cm, ×2, 15.72, +23.9
Re Mn Re Re Mn Mn Mn Mn Mn Re Mn Mn Mn Mn Re Re Mn Re Re Mn Mn Mn Mn Re Re Mn Mn Mn Re Re, Cm, ×2, 15.70, +21.1
Mn Re Re Re Mn Mn Mn Mn Re Re Mn Mn Mn Mn Re Re Re Re Re Mn Mn Mn Mn Mn Re Mn Mn Mn Re Mn, Cm, ×2, 15.78, +28.1
Re Re Re Re Mn Mn Mn Mn Re Re Mn Mn Mn Mn Re Re Mn Re Re Mn Mn Mn Mn Mn Mn Mn Mn Mn Re Re, Cm, ×2, 15.67, +22.5
Mn Mn Re Re Mn Mn Mn Mn Re Re Mn Mn Mn Mn Mn Re Re Re Re Mn Mn Mn Mn Re Re Mn Mn Mn Re Re, Cm, ×2, 15.75, +29.0
Re Mn Re Re Mn Mn Mn Mn Re Mn Mn Mn Re Mn Re Re Mn Re Re Mn Mn Mn Mn Re Re Mn Mn Mn Re Mn, Cm, ×2, 15.76, +26.6
Mn Re Re Re Mn Mn Mn Mn Mn Mn Mn Mn Re Mn Re Re Re Re Re Mn Mn Mn Mn Mn Re Mn Mn Mn Re Re, Cm, ×2, 15.77, +22.7
Mn Re Re Re Mn Mn Mn Mn Re Mn Re Mn Mn Mn Re Re Mn Re Re Mn Mn Mn Mn Mn Re Mn Mn Mn Re Re, ×4, 15.73, +39.9
Mn Re Re Re Mn Mn Mn Mn Mn Re Mn Mn Re Mn Re Re Mn Re Re Mn Mn Mn Mn Mn Re Mn Mn Mn Re Re, Cm, ×2, 15.67, +20.3

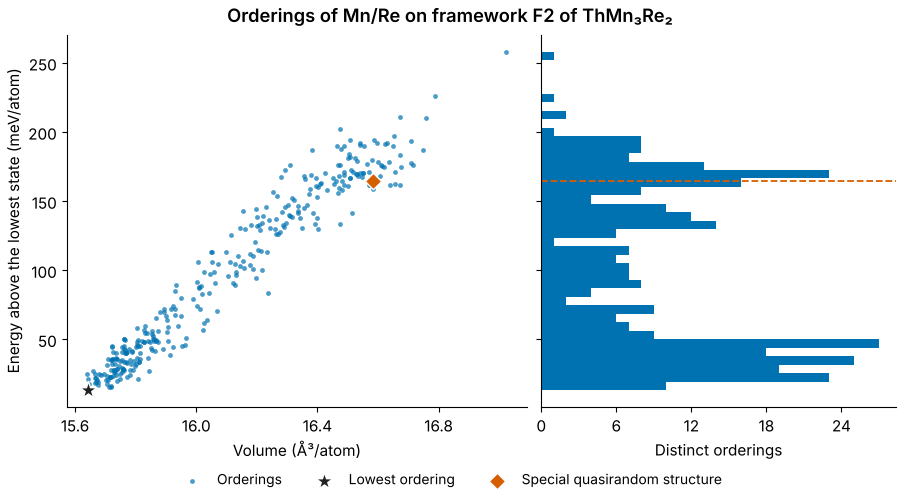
A sample of 329 orderings of Mn/Re in the 36-atom cell of framework F2, weighted towards low energies, lies from +13.5 to +258.3 meV/atom once relaxed. The special quasirandom structure lies at +165.0.
